# The orderings of La4Pr3Mo4O24 on framework F1

The nominal charges in La4Pr3Mo4O24 are La +3, Pr +4, Mo +6 and O -2. This lists ways in which its elements can be arranged on one framework, each relaxed, atoms and cell together. These energies come from a learned interatomic potential, not from DFT, and are for static structures at zero pressure.

Framework F1 was taken from state S1. In its cell of 35 atoms, La and Pr share sites, which gives 35 arrangements. With the shared sites taken as alike it has space group P1, and 1 symmetry operations map the cell on itself. Symmetry leaves 35 distinct ones, and all were relaxed.

The mean cell, in Å and degrees: a 7.066, b 7.217, c 9.961, α 108.1, β 92.2, γ 90.2
Its other atoms, in fractional coordinates:
Mo 0.385 0.046 0.063
Mo 0.503 0.782 0.517
Mo 0.941 0.494 0.007
Mo 0.821 0.142 0.294
O 0.895 0.646 0.895
O 0.402 0.365 0.670
O 0.361 0.949 0.217
O 0.965 0.964 0.328
O 0.213 0.461 0.934
O 0.631 0.739 0.358
O 0.497 0.151 0.937
O 0.024 0.237 0.576
O 0.318 0.588 0.454
O 0.481 0.786 0.968
O 0.022 0.449 0.605
O 0.423 0.846 0.719
O 0.683 0.643 0.593
O 0.368 0.291 0.193
O 0.906 0.248 0.872
O 0.639 0.224 0.417
O 0.309 0.951 0.502
O 0.070 0.598 0.174
O 0.029 0.850 0.690
O 0.161 0.996 0.971
O 0.666 0.017 0.620
O 0.720 0.493 0.079
O 0.978 0.342 0.314
O 0.727 0.059 0.119
The shared sites:
1 0.981 0.708 0.450
2 0.746 0.923 0.833
3 0.287 0.230 0.414
4 0.233 0.135 0.760
5 0.410 0.603 0.143
6 0.722 0.349 0.669
7 0.236 0.651 0.785

Each line gives the elements on the shared sites in that order, the space group before relaxing if it isn't P1, the number of arrangements that symmetry makes the same as this one, the relaxed volume in Å³/atom, and the energy in meV per atom above the lowest state of La4Pr3Mo4O24 that the search found. 

La Pr La La Pr La Pr, ×1, 13.71, +8.5
Pr La La La Pr Pr La, ×1, 13.92, +26.2
La Pr La La La Pr Pr, ×1, 13.72, +4.4
La La La Pr Pr Pr La, ×1, 13.86, +17.3
La La Pr Pr La Pr La, ×1, 13.77, +9.1
Pr La Pr La Pr La La, ×1, 13.71, +37.4
La La Pr Pr Pr La La, ×1, 13.74, +15.5
La Pr Pr La La La Pr, ×1, 13.72, +7.7
Pr La Pr La La Pr La, ×1, 13.90, +23.0
La Pr Pr La Pr La La, ×1, 13.93, +33.9
La La Pr Pr La La Pr, ×1, 13.71, +3.3
Pr La Pr La La La Pr, ×1, 13.73, +10.9
La Pr Pr La La Pr La, ×1, 13.85, +20.1
Pr Pr La Pr La La La, ×1, 13.76, +12.4
La La La Pr La Pr Pr, ×1, 13.71, 0.0
Pr La La La Pr La Pr, ×1, 13.72, +12.1
La Pr La La Pr Pr La, ×1, 13.86, +22.7
La La La Pr Pr La Pr, ×1, 13.72, +4.3
Pr La La La La Pr Pr, ×1, 13.74, +8.3
La La Pr La Pr Pr La, ×1, 13.87, +20.2
Pr La Pr Pr La La La, ×1, 13.80, +17.1
Pr La La Pr Pr La La, ×1, 13.72, +12.1
Pr Pr La La La La Pr, ×1, 13.72, +12.3
La Pr La Pr La La Pr, ×1, 13.69, +3.9
Pr La La Pr La Pr La, ×1, 13.93, +21.1
Pr Pr La La La Pr La, ×1, 13.87, +26.1
La Pr La Pr Pr La La, ×1, 13.71, +8.5
Pr Pr La La Pr La La, ×1, 13.93, +38.3
La La La La Pr Pr Pr, ×1, 13.74, +4.8
Pr La La Pr La La Pr, ×1, 13.72, +8.0
La Pr La Pr La Pr La, ×1, 13.84, +17.1
Pr Pr Pr La La La La, ×1, 13.94, +34.2
La La Pr La La Pr Pr, ×1, 13.74, +3.7
La Pr Pr Pr La La La, ×1, 13.74, +15.7
La La Pr La Pr La Pr, ×1, 13.73, +7.8

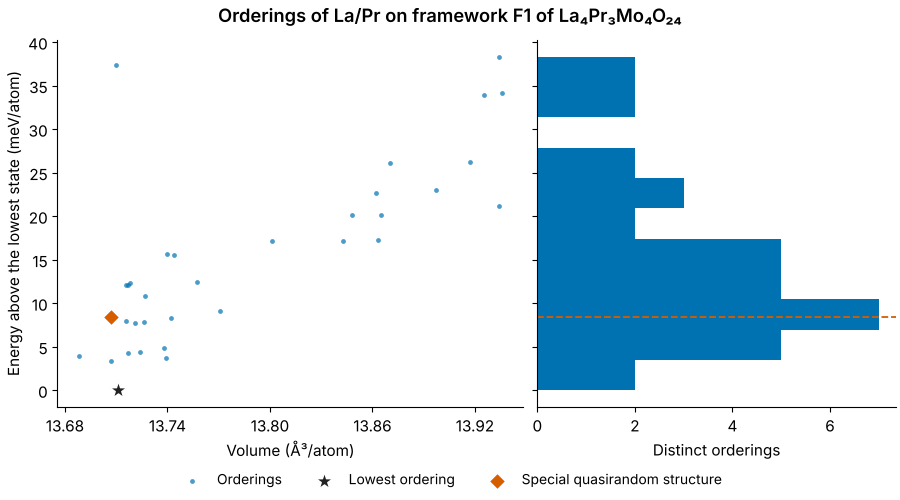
The 35 distinct orderings of La/Pr in the 35-atom cell of framework F1 lie from 0.0 to +38.3 meV/atom once relaxed. The special quasirandom structure lies at +8.4. The mean over all arrangements is +15.1.
